# The statistical mechanics of FrMnCl3

The nominal charges in FrMnCl3 are Fr +1, Mn +2 and Cl -1. This works out the orderings within each of its polymorphs, which polymorph is lowest at each temperature, and whether it would split into other compounds. These energies come from the open learned potential PET-MAD (pet-mad-s v1.6.0), an open potential that learned r²SCAN, not from DFT, and are for static structures at zero pressure. Heights are in meV per atom above the lowest state that the search found. A structure is given by its space group, its conventional cell in Å and degrees, and one atom of each site, with its Wyckoff position and fractional coordinates. Wave vectors and meshes refer to the primitive cell that was calculated, which isn't always the one printed. An atom's neighbours are those within 1.2 times the distance of its nearest, with each distance scaled by the two atoms' covalent radii, and any within the sum of those radii.

## Exchanges

The energy in eV to exchange two atoms and relax, from the cheapest to the dearest exchange tried:
In S1, in a cell of 60 atoms: Mn with Fr, 2.23 to 4.57.
In S2, in a cell of 60 atoms: Mn with Fr, 1.76 to 4.49.
In S3, in a cell of 30 atoms: Mn with Fr, 2.30 to 4.11.
In S4, in a cell of 45 atoms: Mn with Fr, 1.73 to 4.45.
In S5, in a cell of 40 atoms: Mn with Fr, 0.74 to 5.00.
In S6, in a cell of 30 atoms: Mn with Fr, 1.90 to 3.43.
In S7, in a cell of 30 atoms: Mn with Fr, 2.06 to 3.59.
In S8, in a cell of 30 atoms: Mn with Fr, 1.91 to 3.80.
In S9, in a cell of 30 atoms: Mn with Fr, 2.02 to 4.01.
In S10, in a cell of 30 atoms: Mn with Fr, 2.21 to 3.87.
In S11, in a cell of 30 atoms: Mn with Fr, 1.84 to 4.21.
In S12, in a cell of 40 atoms: Mn with Fr, 1.75 to 5.17.

## Competing phases

58 phases of these elements were relaxed in the same potential. They are known or predicted structures, some with an element swapped. The lowest mixture of them with the composition FrMnCl3, by shares of the atoms, with formation energies in eV per atom:
0.0667 of Mn (I-43m), 0.0000
0.9333 of Fr3Mn2Cl9 (Cmc21), -1.5325
The mixture's formation energy is -1.4303 and that of the lowest state of FrMnCl3 is -1.4382 eV per atom, so the crystal lies 7.9 meV/atom below the mixture at 0 K, without zero-point energy. At 0 K in this potential, FrMnCl3 is stable against decomposition into Mn and Fr3Mn2Cl9. A competing phase that the list lacks would raise that height.

Other phases, with the space group that each started in, its formation energy in eV per atom and its height in meV per atom above that mixture's plane, which isn't unique, as the mixture has fewer phases than elements:
FrCl (Pm-3m) -2.106, 0
Mn (P4132) 0.024, +24
FrMnCl3 (C2/m) -1.405, +26
FrMnCl3 (P63/mmc) -1.405, +26
Fr3MnCl6 (I4/mmm) -1.664, +40
Fr2MnCl5 (I4mm) -1.534, +70
FrCl (Fm-3m) -2.034, +72
Mn (Fm-3m) 0.075, +75
Fr2MnCl6 (Fm-3m) -1.512, +77
FrMnCl3 (R-3m) -1.345, +85
FrMnCl3 (R3m) -1.345, +85
Fr2MnCl4 (I4/mmm) -1.499, +124
Fr6Mn3Cl14 (P3) -1.476, +134
Fr3MnCl5 (I4/mcm) -1.589, +142
Fr6MnCl8 (Fm-3m) -1.723, +158
Fr3Mn2Cl8 (R-3m) -1.375, +162
Fr3Mn2Cl7 (I4/mmm) -1.380, +163
Fr2MnCl4 (Pnma) -1.459, +164
Fr4Mn3Cl10 (I4/mmm) -1.331, +179
Fr4MnCl6 (Cc) -1.612, +187
Fr2Mn2Cl7 (Cmmm) -1.186, +248
FrMn4Cl9 (I41/a) -0.880, +260
Fr2Mn3Cl8 (C2/m) -1.066, +261
MnCl2 (R-3m) -0.695, +285
Fr2Mn3Cl8 (R-3m) -1.040, +286
MnCl3 (C2/m) -0.816, +286
MnCl3 (R-3) -0.816, +287
MnCl3 (P312) -0.815, +287
MnCl2 (P-3m1) -0.692, +288
MnCl2 (Fd-3m) -0.686, +293
MnCl3 (P3212) -0.805, +297
Fr6Cl5 (C2/m) -1.835, +330
Fr5Cl4 (I4/m) -1.794, +383
FrCl2 (C2/m) -1.509, +385
Fr4Cl3 (R-3m) -1.730, +467
MnCl4 (P-1) -0.688, +488
MnCl4 (Pbca) -0.676, +500
MnCl4 (P2/c) -0.672, +504
MnCl4 (Cmmm) -0.637, +539
FrCl3 (Pnma) -1.184, +604
FrCl4 (P21/c) -0.940, +784
FrCl4 (P1) -0.939, +785
FrCl5 (Cm) -0.811, +871
FrCl5 (Cm) -0.763, +918
Fr2Cl (Cmcm) -1.307, +1011
Fr2Cl13 (P-1) -0.583, +1057
FrCl8 (Cm) -0.471, +1140
FrCl8 (C2/m) -0.457, +1154
Cl2 (Cmce) 0.000, +1470
Cl2 (P42/ncm) 0.090, +1560
Fr5Cl (C2/c) -0.639, +1891
Fr (Im-3m) 0.000, +2743
Fr (P-1) 0.001, +2744
Fr (Pbcm) 0.030, +2773
Fr (P63/mmc) 0.041, +2784

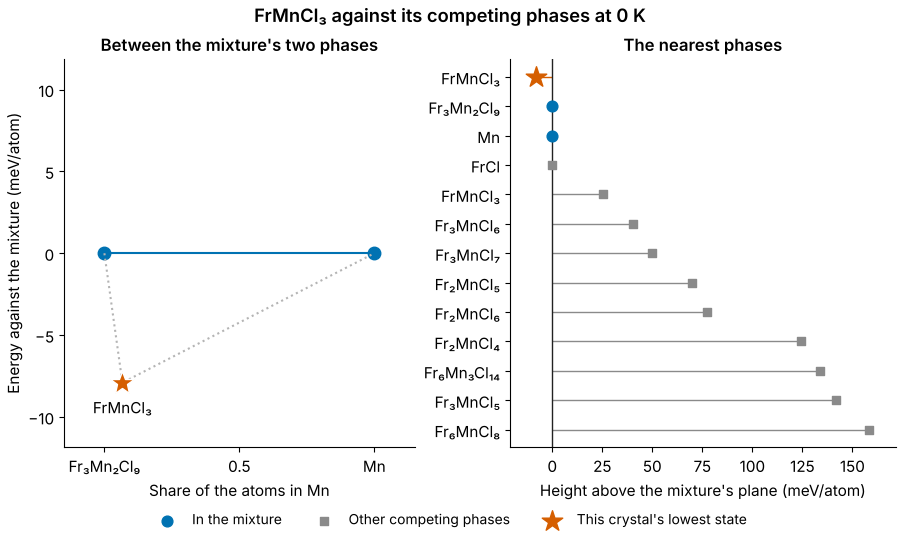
At 0 K the lowest state of FrMnCl3 lies 7.9 meV/atom below the lowest mixture of the competing phases that were tried, which by shares of the atoms is 93% Fr3Mn2Cl9 and 6.7% Mn. On the right, the lowest form of each nearby phase is set against a plane through the mixture's energies. With fewer phases than elements that plane isn't unique, so the other phases' heights depend on its choice.

## The polymorphs against temperature

A polymorph is one ordered structure, or one framework with all its orderings, and states of nearly the same structure count as one. Its free energy is its static energy, with the free energy of its own orderings if it has any, plus harmonic vibrations, which for a framework are interpolated between those of up to three orderings. The symmetry copies of a framework's lowest ordering don't count as entropy in it. Polymorphs don't mix: at each temperature the crystal takes the one of lowest free energy. The harmonic estimate flatters floppy frameworks, above all when hot, and knows nothing of melting. Orderings are worked out for only a few frameworks at most, so any other polymorph has no entropy of mixing, and its free energy is an upper bound.

In this potential, at 100, 200, 300, 450, 600, 750 and 900 K FrMnCl3 would not split into Fr3Mn2Cl9 and Mn. The products are the lowest mixture of the competing phases at each temperature, as ordered harmonic solids or ideal gases at 1 bar. There are no liquids, so a temperature at which a gas appears is rough. They form no solid solutions, which flatters a hot crystal. Nothing here says how fast it would split. Among the products at 0 K, Fr3Mn2Cl9 came from a known structure with an element swapped.

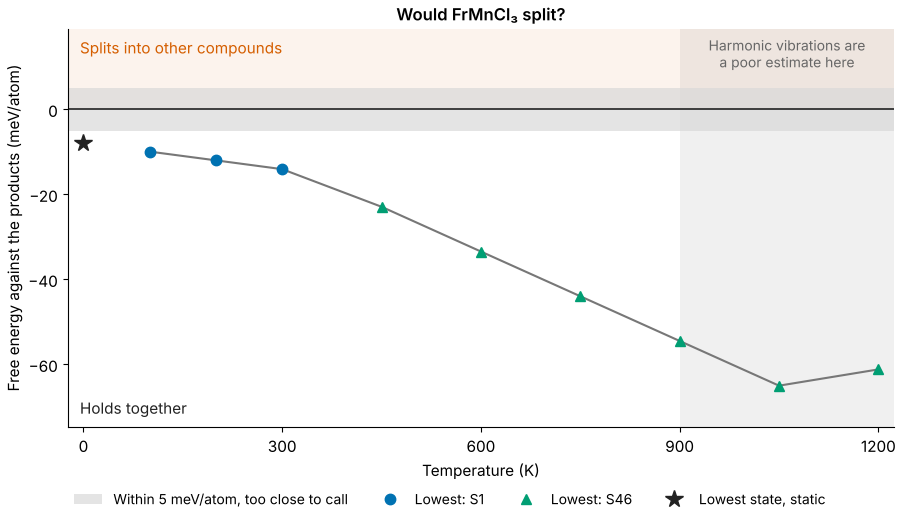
The free energy of the lowest polymorph against the lowest products at each temperature, in the learned potential with harmonic vibrations on both sides. It lies at -14.1 meV/atom at 300 K and -54.5 at 900 K. S46 owes much to soft modes, where the harmonic estimate is poor. The products are Fr3Mn2Cl9 and Mn at 300 K, and the same at 900 K. By 1200 K they are FrCl, Mn and MnCl4 gas. They form no solid solutions, and nothing is allowed to melt.
